# The Hubbard U: Ce3Sc5Al8O24, polymorph F1

The nominal charges in Ce3Sc5Al8O24 are Ce +3, Sc +3, Al +3 and O -2.

Semilocal functionals spread the electrons of a partly filled d or f shell too far, because each electron partly repels itself. DFT+U adds a penalty on fractional occupations of that shell, and its strength U has to come from somewhere. Here it is calculated in VASP 6.6.1 with r²SCAN.

The structure is state S1 of polymorph F1. These are its lattice vectors in Å, and its atoms with their fractional coordinates:

```
   6.7301    0.0000    0.0000
  -0.2803    7.8575    0.0000
  -1.7286   -1.9740    9.0491
1 O 0.1875 0.8185 0.7243
2 O 0.1096 0.1128 0.9262
3 O 0.1357 0.5071 0.8764
4 O 0.4854 0.3318 0.0364
5 O 0.6194 0.9897 0.8596
6 O 0.3008 0.1791 0.6969
7 O 0.7006 0.8215 0.3053
8 O 0.3752 0.9961 0.1276
9 O 0.5072 0.6782 0.9655
10 O 0.8699 0.5232 0.1378
11 O 0.9039 0.8877 0.0723
12 O 0.8257 0.1730 0.2935
13 O 0.1817 0.3229 0.2077
14 O 0.1234 0.6049 0.4284
15 O 0.1305 0.9731 0.3705
16 O 0.4866 0.8353 0.5379
17 O 0.6094 0.4840 0.3587
18 O 0.2890 0.6795 0.1804
19 O 0.7093 0.3273 0.8113
20 O 0.3941 0.5110 0.6427
21 O 0.5154 0.1634 0.4609
22 O 0.8787 0.0212 0.6325
23 O 0.8887 0.3969 0.5768
24 O 0.8137 0.6789 0.7865
25 Al 0.3052 0.1925 0.0792
26 Al 0.1220 0.0385 0.7413
27 Al 0.8891 0.9507 0.2610
28 Al 0.7017 0.8044 0.9206
29 Al 0.3110 0.6996 0.5887
30 Al 0.1178 0.5444 0.2362
31 Al 0.8903 0.4656 0.7685
32 Al 0.6972 0.3005 0.4199
33 Sc 0.4100 0.4246 0.8310
34 Sc 0.5906 0.5773 0.1718
35 Sc 0.2125 0.7735 0.9775
36 Sc 0.4069 0.9189 0.3272
37 Sc 0.5982 0.0819 0.6722
38 Ce 0.8209 0.2162 0.0344
39 Ce 0.8187 0.7166 0.5362
40 Ce 0.1834 0.2832 0.4675
```

## The U that matches a hybrid functional

A hybrid functional removes part of the same self-interaction error as a U does, with no parameter for each element. So one way to fix U is to ask at which value r²SCAN+U leaves the same moment on the open shell as HSE06 does. That moment measures how far the shell's electrons are shared with its neighbours. All these runs have the cell of 40 atoms, a 2×2×2 k-mesh and a cutoff of 500 eV, so that they can be compared directly. The U has Dudarev's form, in which it stands for U − J. Every run starts from the orbitals at U = 4 eV, directly or through its neighbours in U, and is restarted if it doesn't settle, sometimes from free atoms. The inputs shown are excerpts, and the cycles shown are the last start's last. HSE06 has PRECFOCK = Fast. In the tables of moments, ion 38 is Ce, ion 39 is Ce, ion 40 is Ce.

### r²SCAN+U at U = 0 eV

```
DAV:   9    -0.502341949729E+03   -0.36254E-04   -0.19695E-03 10500   0.176E-01    0.630E-01
DAV:  10    -0.502341972880E+03   -0.23151E-04   -0.18751E-04  7740   0.794E-02
   1 F= -.50234197E+03 E0= -.50234197E+03  d E =-.296669E-17  mag=     3.0000

 magnetization (x)
# of ion       s       p       d       f       tot
   38        0.017  -0.097   0.005   0.975   0.899
   39        0.017  -0.098   0.005   0.977   0.901
   40        0.017  -0.097   0.006   0.975   0.900
```

| Spin | Highest filled level (eV) | Lowest empty level (eV) |
| --- | --- | --- |
| 1 | 8.1189 | 9.0081 |
| 2 | 4.3305 | 9.1103 |

The gap is 9.0081 − (8.1189) = 0.8892 eV.

### r²SCAN+U at U = 2 eV

```
DAV:  10    -0.501718617144E+03    0.26677E-03   -0.10022E-03 10530   0.142E-01    0.316E-01
DAV:  11    -0.501718584110E+03    0.33034E-04   -0.50708E-05  5880   0.499E-02
   1 F= -.50171858E+03 E0= -.50171858E+03  d E =-.572089E-18  mag=     3.0000

 magnetization (x)
# of ion       s       p       d       f       tot
   38        0.017  -0.097   0.005   0.980   0.905
   39        0.017  -0.097   0.005   0.981   0.905
   40        0.017  -0.097   0.005   0.979   0.905
```

| Spin | Highest filled level (eV) | Lowest empty level (eV) |
| --- | --- | --- |
| 1 | 7.0501 | 9.1199 |
| 2 | 4.3515 | 9.1250 |

The gap is 9.1199 − (7.0501) = 2.0698 eV.

### r²SCAN+U at U = 4 eV

```
ENCUT = 500
LASPH = True
LMAXMIX = 6
EDIFF = 3.9999999999999996e-05
ISMEAR = 0
SIGMA = 0.03
ISPIN = 2
LDAU = True
LDAUTYPE = 2
LDAUL = -1 -1 -1 3
LDAUU = 0 0 0 4
LDAUJ = 0 0 0 0
METAGGA = R2SCAN
ISTART = 1
ICHARG = 0
```

```
DAV:   4    -0.501204636961E+03   -0.17366E-05   -0.31802E-06  4905   0.200E-02    0.934E-03
DAV:   5    -0.501204641502E+03   -0.45402E-05   -0.49604E-06  4500   0.236E-02
   1 F= -.50120464E+03 E0= -.50120464E+03  d E =-.326241E-22  mag=     3.0000

 magnetization (x)
# of ion       s       p       d       f       tot
   38        0.017  -0.096   0.005   0.983   0.908
   39        0.017  -0.096   0.005   0.983   0.909
   40        0.017  -0.096   0.005   0.982   0.908
```

| Spin | Highest filled level (eV) | Lowest empty level (eV) |
| --- | --- | --- |
| 1 | 5.9813 | 9.1308 |
| 2 | 4.3668 | 9.1351 |

The gap is 9.1308 − (5.9813) = 3.1495 eV.

### r²SCAN+U at U = 6 eV

```
DAV:  11    -0.500775452912E+03   -0.58589E-04   -0.84094E-05  6090   0.582E-02    0.503E-02
DAV:  12    -0.500775469796E+03   -0.16885E-04   -0.24774E-05  5040   0.531E-02
   1 F= -.50077547E+03 E0= -.50077547E+03  d E =-.164243E-43  mag=     3.0000

 magnetization (x)
# of ion       s       p       d       f       tot
   38        0.017  -0.096   0.005   0.986   0.912
   39        0.017  -0.096   0.005   0.986   0.912
   40        0.017  -0.096   0.005   0.985   0.912
```

| Spin | Highest filled level (eV) | Lowest empty level (eV) |
| --- | --- | --- |
| 1 | 4.9625 | 9.1387 |
| 2 | 4.3830 | 9.1429 |

The gap is 9.1387 − (4.9625) = 4.1762 eV.

### r²SCAN+U at U = 8 eV

```
DAV:  10    -0.500413871662E+03   -0.91376E-04   -0.61591E-04  9330   0.145E-01    0.118E-01
DAV:  11    -0.500413842208E+03    0.29454E-04   -0.26239E-05  5040   0.455E-02
   1 F= -.50041384E+03 E0= -.50041384E+03  d E =-.128267E-22  mag=     3.0000

 magnetization (x)
# of ion       s       p       d       f       tot
   38        0.017  -0.095   0.005   0.989   0.916
   39        0.017  -0.095   0.005   0.989   0.916
   40        0.017  -0.095   0.005   0.988   0.915
```

| Spin | Highest filled level (eV) | Lowest empty level (eV) |
| --- | --- | --- |
| 1 | 4.4523 | 9.1459 |
| 2 | 4.3930 | 9.1501 |

The gap is 9.1459 − (4.4523) = 4.6936 eV.

### r²SCAN+U at U = 10 eV

```
DAV:  11    -0.500107772044E+03    0.24999E-03   -0.10371E-03 10065   0.124E-01    0.627E-02
DAV:  12    -0.500107752529E+03    0.19515E-04   -0.75482E-05  4815   0.568E-02
   1 F= -.50010775E+03 E0= -.50010775E+03  d E =-.100773E-15  mag=     3.0000

 magnetization (x)
# of ion       s       p       d       f       tot
   38        0.017  -0.094   0.005   0.991   0.919
   39        0.017  -0.094   0.005   0.992   0.919
   40        0.017  -0.094   0.005   0.991   0.919
```

| Spin | Highest filled level (eV) | Lowest empty level (eV) |
| --- | --- | --- |
| 1 | 4.4249 | 9.1518 |
| 2 | 4.3995 | 9.1560 |

The gap is 9.1518 − (4.4249) = 4.7269 eV.

### HSE06

```
ENCUT = 500
LASPH = True
LMAXMIX = 6
EDIFF = 0.00015999999999999999
ISMEAR = 0
SIGMA = 0.03
ISPIN = 2
GGA = PE
LHFCALC = True
HFSCREEN = 0.20787
PRECFOCK = Fast
ISTART = 1
ICHARG = 0
```

```
DAV:   8    -0.412469121296E+03    0.16654E-03   -0.37747E-04  6525   0.110E-01    0.297E+00
DAV:   9    -0.412469037301E+03    0.83995E-04   -0.12996E-04  4860   0.106E-01
   1 F= -.41246904E+03 E0= -.41246904E+03  d E =-.100491E-48  mag=     3.0000

 magnetization (x)
# of ion       s       p       d       f       tot
   38        0.002  -0.045   0.005   0.974   0.936
   39        0.002  -0.045   0.005   0.975   0.937
   40        0.002  -0.045   0.006   0.974   0.936
```

| Spin | Highest filled level (eV) | Lowest empty level (eV) |
| --- | --- | --- |
| 1 | 6.3029 | 9.7640 |
| 2 | 3.5882 | 9.7734 |

The gap is 9.7640 − (6.3029) = 3.4611 eV.

### Matching

The gap matches HSE06's at U = 4 + 2 × (3.4611 − 3.1495) / (4.1762 − 3.1495) = 4.61 eV. Between those runs, 0.1 eV of gap is worth 0.19 eV of U.

The gap reaches half of HSE06's at U = 0 + 2 × (1.7306 − 0.8892) / (2.0698 − 0.8892) = 1.43 eV. No shell that gets a U is given a lower one, so that the crystal stays clearly an insulator, as it is in HSE06.

Ce's mean moment changes by under 0.02 μB over the scan, so it can't fix a U.

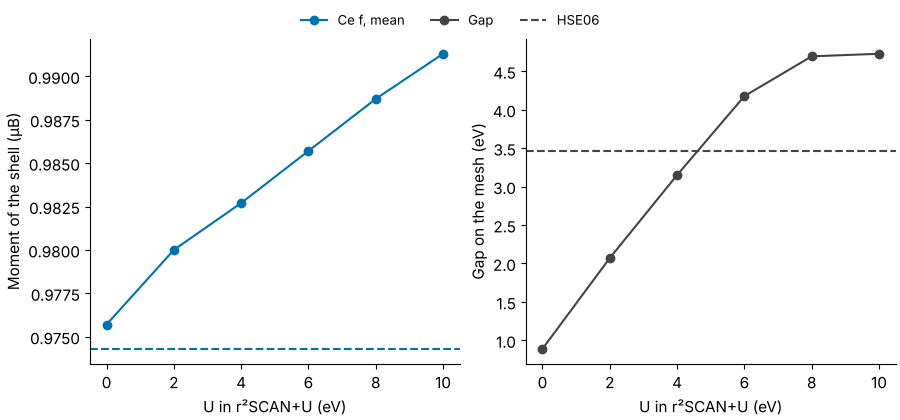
The open shell's moment (left) and the gap (right) in r²SCAN+U against U. The dashed lines are HSE06's values on the same cell and k-mesh.

## The U that is adopted

All of this crystal's polymorphs share one U for each element, so that their results can be compared. It was fixed on polymorph F1, and is rounded to 0.1 eV. Ce takes the U that matches HSE06's gap, since an f shell bonds little, and its U mainly places its levels.

| Element | U (eV) | Fixed by |
| --- | --- | --- |
| Ce | 4.3 | HSE06's gap |

That U was fixed without the runs above, on state F1-2 of polymorph F1, which gave this scan.

A hybrid functional removes part of the same self-interaction error as a U does, with no parameter for each element. So one way to fix U is to ask at which value r²SCAN+U leaves the same moment on the open shell as HSE06 does. That moment measures how far the shell's electrons are shared with its neighbours. All these runs have the cell of 40 atoms, a 2×2×2 k-mesh and a cutoff of 500 eV, so that they can be compared directly. The U has Dudarev's form, in which it stands for U − J. Every run starts from the orbitals at U = 4 eV, directly or through its neighbours in U, and is restarted if it doesn't settle, sometimes from free atoms. The inputs shown are excerpts, and the cycles shown are the last start's last. HSE06 has PRECFOCK = Fast. In the tables of moments, ion 38 is Ce, ion 39 is Ce, ion 40 is Ce.

### r²SCAN+U at U = 0 eV, in state F1-2

```
DAV:   9    -0.500736339051E+03   -0.52209E-04   -0.20695E-03 10680   0.215E-01    0.296E-01
DAV:  10    -0.500736373406E+03   -0.34356E-04   -0.88734E-05  5910   0.649E-02
   1 F= -.50073637E+03 E0= -.50073637E+03  d E =-.287251E-11  mag=     3.0000

 magnetization (x)
# of ion       s       p       d       f       tot
   38        0.017  -0.099   0.006   0.981   0.905
   39        0.017  -0.097   0.005   0.968   0.893
   40        0.017  -0.099   0.005   0.981   0.904
```

| Spin | Highest filled level (eV) | Lowest empty level (eV) |
| --- | --- | --- |
| 1 | 8.3813 | 9.0253 |
| 2 | 4.4280 | 9.3421 |

The gap is 9.0253 − (8.3813) = 0.6440 eV.

### r²SCAN+U at U = 2 eV, in state F1-2

```
DAV:  12    -0.500010225359E+03    0.11891E-03   -0.63186E-04 10290   0.983E-02    0.112E-01
DAV:  13    -0.500010226112E+03   -0.75255E-06   -0.51873E-05  5310   0.465E-02
   1 F= -.50001023E+03 E0= -.50001023E+03  d E =-.412502E-47  mag=     3.0000

 magnetization (x)
# of ion       s       p       d       f       tot
   38        0.017  -0.098   0.005   0.983   0.907
   39        0.017  -0.098   0.004   0.981   0.905
   40        0.017  -0.098   0.004   0.983   0.906
```

| Spin | Highest filled level (eV) | Lowest empty level (eV) |
| --- | --- | --- |
| 1 | 7.3604 | 9.3282 |
| 2 | 4.4480 | 9.3646 |

The gap is 9.3282 − (7.3604) = 1.9678 eV.

### r²SCAN+U at U = 4 eV, in state F1-2

```
ENCUT = 500
LASPH = True
LMAXMIX = 6
EDIFF = 3.9999999999999996e-05
ISMEAR = 0
SIGMA = 0.03
ISPIN = 2
LDAU = True
LDAUTYPE = 2
LDAUL = -1 -1 -1 3
LDAUU = 0 0 0 4
LDAUJ = 0 0 0 0
METAGGA = R2SCAN
ISTART = 1
ICHARG = 0
```

```
DAV:   4    -0.499410429567E+03   -0.90934E-05   -0.73269E-06  5760   0.246E-02    0.938E-03
DAV:   5    -0.499410436085E+03   -0.65178E-05   -0.60907E-06  5130   0.198E-02
   1 F= -.49941044E+03 E0= -.49941044E+03  d E =-.327672E-22  mag=     3.0000

 magnetization (x)
# of ion       s       p       d       f       tot
   38        0.017  -0.097   0.005   0.985   0.910
   39        0.017  -0.097   0.004   0.985   0.910
   40        0.017  -0.097   0.004   0.985   0.909
```

| Spin | Highest filled level (eV) | Lowest empty level (eV) |
| --- | --- | --- |
| 1 | 6.2905 | 9.3498 |
| 2 | 4.4638 | 9.3790 |

The gap is 9.3498 − (6.2905) = 3.0593 eV.

### r²SCAN+U at U = 6 eV, in state F1-2

```
DAV:  11    -0.498906420353E+03   -0.71023E-04   -0.20652E-04  7920   0.866E-02    0.785E-02
DAV:  12    -0.498906390339E+03    0.30014E-04   -0.30134E-05  5040   0.477E-02
   1 F= -.49890639E+03 E0= -.49890639E+03  d E =-.108974E-10  mag=     3.0000

 magnetization (x)
# of ion       s       p       d       f       tot
   38        0.017  -0.096   0.005   0.987   0.913
   39        0.017  -0.096   0.004   0.988   0.913
   40        0.017  -0.097   0.004   0.987   0.912
```

| Spin | Highest filled level (eV) | Lowest empty level (eV) |
| --- | --- | --- |
| 1 | 5.2204 | 9.3586 |
| 2 | 4.4791 | 9.3876 |

The gap is 9.3586 − (5.2204) = 4.1382 eV.

### r²SCAN+U at U = 8 eV, in state F1-2

```
DAV:  12    -0.498478745479E+03    0.72421E-04   -0.51431E-04  9285   0.850E-02    0.346E-02
DAV:  13    -0.498478745319E+03    0.16027E-06   -0.22205E-05  4350   0.425E-02
   1 F= -.49847875E+03 E0= -.49847875E+03  d E =-.290737E-14  mag=     3.0000

 magnetization (x)
# of ion       s       p       d       f       tot
   38        0.017  -0.095   0.005   0.989   0.916
   39        0.017  -0.095   0.004   0.990   0.916
   40        0.017  -0.096   0.004   0.990   0.915
```

| Spin | Highest filled level (eV) | Lowest empty level (eV) |
| --- | --- | --- |
| 1 | 4.5076 | 9.3650 |
| 2 | 4.4875 | 9.3946 |

The gap is 9.3650 − (4.5076) = 4.8574 eV.

### r²SCAN+U at U = 10 eV, in state F1-2

```
DAV:   9    -0.498113953394E+03   -0.54286E-04   -0.38632E-04  9150   0.858E-02    0.228E-01
DAV:  10    -0.498113978469E+03   -0.25074E-04   -0.38748E-05  5280   0.516E-02
   1 F= -.49811398E+03 E0= -.49811398E+03  d E =-.452855E-11  mag=     3.0000

 magnetization (x)
# of ion       s       p       d       f       tot
   38        0.017  -0.094   0.005   0.992   0.919
   39        0.017  -0.094   0.004   0.993   0.920
   40        0.017  -0.095   0.005   0.992   0.919
```

| Spin | Highest filled level (eV) | Lowest empty level (eV) |
| --- | --- | --- |
| 1 | 4.5061 | 9.3683 |
| 2 | 4.4984 | 9.3989 |

The gap is 9.3683 − (4.5061) = 4.8622 eV.

### HSE06, in state F1-2

```
ENCUT = 500
LASPH = True
LMAXMIX = 6
EDIFF = 0.00015999999999999999
ISMEAR = 0
SIGMA = 0.03
ISPIN = 2
GGA = PE
LHFCALC = True
HFSCREEN = 0.20787
PRECFOCK = Fast
ISTART = 1
ICHARG = 0
```

```
DAV:   7    -0.410853697911E+03    0.39914E-03   -0.12476E-03  8115   0.163E-01    0.399E+00
DAV:   8    -0.410853548482E+03    0.14943E-03   -0.42544E-04  6855   0.111E-01
   1 F= -.41085355E+03 E0= -.41085355E+03  d E =-.241524E-44  mag=     3.0000

 magnetization (x)
# of ion       s       p       d       f       tot
   38        0.002  -0.045   0.006   0.976   0.938
   39        0.002  -0.045   0.005   0.974   0.935
   40        0.002  -0.045   0.005   0.977   0.938
```

| Spin | Highest filled level (eV) | Lowest empty level (eV) |
| --- | --- | --- |
| 1 | 6.6437 | 9.8781 |
| 2 | 3.6742 | 9.9236 |

The gap is 9.8781 − (6.6437) = 3.2344 eV.

### Matching, in state F1-2

The gap matches HSE06's at U = 4 + 2 × (3.2344 − 3.0593) / (4.1382 − 3.0593) = 4.32 eV. Between those runs, 0.1 eV of gap is worth 0.19 eV of U.

The gap reaches half of HSE06's at U = 0 + 2 × (1.6172 − 0.6440) / (1.9678 − 0.6440) = 1.47 eV. No shell that gets a U is given a lower one, so that the crystal stays clearly an insulator, as it is in HSE06.

Ce's mean moment changes by under 0.02 μB over the scan, so it can't fix a U.

## Wall times of this state's runs

```
VASP, r²SCAN+U at U = 4 eV, begun from free atoms: 40 atoms, 2×2×2 k-mesh, 5470 s with any restarts, on 60 CPU cores (Intel(R) Xeon(R) Processor)
VASP, r²SCAN+U at U = 2 eV, begun from another U's orbitals: 40 atoms, 2×2×2 k-mesh, 171 s with any restarts, on 60 CPU cores (Intel(R) Xeon(R) Processor)
VASP, r²SCAN+U at U = 0 eV, begun from another U's orbitals: 40 atoms, 2×2×2 k-mesh, 152 s with any restarts, on 60 CPU cores (Intel(R) Xeon(R) Processor)
VASP, r²SCAN+U at U = 6 eV, begun from another U's orbitals: 40 atoms, 2×2×2 k-mesh, 183 s with any restarts, on 60 CPU cores (Intel(R) Xeon(R) Processor)
VASP, r²SCAN+U at U = 8 eV, begun from another U's orbitals: 40 atoms, 2×2×2 k-mesh, 170 s with any restarts, on 60 CPU cores (Intel(R) Xeon(R) Processor)
VASP, r²SCAN+U at U = 10 eV, begun from another U's orbitals: 40 atoms, 2×2×2 k-mesh, 184 s with any restarts, on 60 CPU cores (Intel(R) Xeon(R) Processor)
VASP, HSE06, begun from r²SCAN+U's orbitals: 40 atoms, 2×2×2 k-mesh, 2108 s with any restarts, on 60 CPU cores (Intel(R) Xeon(R) Processor)
```

## Limits

The open shells' moments start parallel. That need not be the lowest spin order, so gaps in another order or on another k-mesh will differ. There is no spin–orbit coupling, and the atoms are held where r²SCAN+rVV10 put them. The runs leave out rVV10. A U belongs to the projectors on which it acts, here those of VASP's Ce_GW, and doesn't carry over to another code or another PAW file. An open f shell can have several metastable orbital fillings, which weren't searched, and its moment here is of spin alone. Ce's mean moment changes by under 0.02 μB over the scan, so it can't fix a U. The linear response of Ce (atom 39) in 40 atoms has no result, as its electrons didn't settle. The adopted U was fixed earlier, on state F1-2 of polymorph F1, and can differ from this state's.
